# The orderings of Mn3VSb3O13 on framework F2

The nominal charges in Mn3VSb3O13 are Mn +2, V +5, Sb +5 and O -2. This lists ways in which its elements can be arranged on one framework, each relaxed, atoms and cell together. These energies come from a learned interatomic potential, not from DFT, and are for static structures at zero pressure.

Framework F2 was taken from state S4. In its cell of 40 atoms, Mn and Sb share sites, which gives 924 arrangements. With the shared sites taken as alike it has space group P1, and 1 symmetry operations map the cell on itself. Symmetry leaves 924 distinct ones, and all were relaxed. In 2 the atoms left the framework as they relaxed.

The mean cell, in Å and degrees: a 5.207, b 9.935, c 10.009, α 109.1, β 95.5, γ 97.2
Its other atoms, in fractional coordinates:
V 0.878 0.963 0.139
V 0.585 0.731 0.297
O 0.186 0.002 0.206
O 0.737 0.851 0.212
O 0.768 0.131 0.242
O 0.260 0.309 0.334
O 0.281 0.708 0.233
O 0.424 0.607 0.431
O 0.202 0.395 0.078
O 0.663 0.282 0.036
O 0.927 0.786 0.447
O 0.074 0.101 0.979
O 0.518 0.925 0.482
O 0.802 0.422 0.382
O 0.703 0.571 0.173
O 0.203 0.987 0.697
O 0.735 0.853 0.717
O 0.754 0.131 0.738
O 0.264 0.302 0.821
O 0.242 0.734 0.738
O 0.418 0.598 0.919
O 0.198 0.411 0.591
O 0.655 0.288 0.540
O 0.924 0.814 0.958
O 0.052 0.115 0.505
O 0.503 0.946 0.976
O 0.812 0.419 0.880
O 0.702 0.576 0.684
The shared sites:
1 0.033 0.510 0.256
2 0.515 0.442 0.987
3 0.953 0.265 0.428
4 0.139 0.916 0.858
5 0.427 0.177 0.148
6 0.857 0.974 0.586
7 0.051 0.522 0.774
8 0.515 0.448 0.496
9 0.952 0.257 0.918
10 0.593 0.740 0.835
11 0.291 0.781 0.550
12 0.408 0.179 0.641

Each line gives the elements on the shared sites in that order, the space group before relaxing if it isn't P1, the number of arrangements that symmetry makes the same as this one, the relaxed volume in Å³/atom, and the energy in meV per atom above the lowest state of Mn3VSb3O13 that the search found. These are the 100 lowest of the 924, in no order.

Mn Sb Sb Sb Mn Mn Mn Sb Sb Mn Sb Mn, ×1, 12.02, +61.4
Mn Sb Sb Sb Mn Sb Mn Sb Mn Sb Mn Mn, ×1, 11.84, +33.0
Mn Sb Sb Mn Mn Sb Mn Sb Mn Sb Sb Mn, ×1, 11.92, +69.5
Mn Sb Sb Mn Sb Mn Mn Sb Mn Sb Mn Sb, ×1, 11.93, +72.0
Sb Sb Sb Mn Mn Sb Mn Mn Sb Sb Mn Mn, ×1, 11.75, +65.7
Mn Sb Sb Mn Sb Sb Sb Sb Mn Mn Mn Mn, ×1, 11.75, +72.7
Mn Sb Sb Mn Mn Mn Mn Sb Sb Sb Sb Mn, ×1, 11.86, +15.8
Mn Sb Sb Sb Mn Mn Mn Sb Sb Sb Mn Mn, ×1, 11.87, +31.3
Mn Mn Sb Mn Sb Mn Mn Sb Sb Sb Sb Mn, ×1, 12.00, +71.7
Mn Sb Sb Sb Sb Mn Mn Sb Mn Mn Mn Sb, ×1, 11.96, +66.6
Sb Mn Sb Mn Mn Sb Sb Mn Sb Mn Sb Mn, ×1, 11.97, +63.1
Mn Mn Sb Mn Mn Sb Mn Sb Sb Sb Mn Sb, ×1, 11.94, +61.2
Mn Sb Sb Sb Mn Sb Mn Sb Mn Mn Sb Mn, ×1, 11.89, +71.8
Mn Sb Mn Mn Mn Sb Mn Sb Sb Sb Mn Sb, ×1, 11.80, +65.7
Sb Sb Sb Mn Mn Sb Mn Sb Sb Mn Mn Mn, ×1, 11.76, +67.4
Sb Sb Sb Mn Mn Mn Mn Sb Mn Sb Sb Mn, ×1, 11.96, +75.0
Mn Sb Mn Mn Sb Mn Mn Sb Sb Sb Sb Mn, ×1, 11.92, +73.8
Mn Sb Sb Mn Sb Sb Mn Mn Sb Mn Sb Mn, ×1, 11.96, +72.4
Mn Sb Mn Mn Sb Sb Sb Sb Sb Mn Mn Mn, ×1, 11.88, +72.6
Sb Mn Sb Sb Mn Mn Mn Sb Sb Sb Mn Mn, ×1, 12.06, +75.0
Mn Sb Mn Mn Sb Sb Mn Sb Mn Sb Mn Sb, ×1, 11.90, +47.8
Mn Mn Mn Sb Sb Mn Sb Sb Sb Mn Mn Sb, ×1, 12.29, +73.5
Mn Sb Sb Mn Mn Sb Sb Mn Sb Mn Sb Mn, ×1, 12.04, +41.1
Mn Mn Sb Mn Sb Sb Sb Mn Sb Mn Sb Mn, ×1, 12.05, +64.5
Sb Mn Sb Mn Mn Mn Mn Sb Sb Sb Sb Mn, ×1, 12.01, +66.4
Mn Sb Sb Sb Sb Sb Mn Mn Sb Mn Mn Mn, ×1, 11.95, +73.9
Mn Sb Mn Sb Mn Sb Mn Sb Sb Sb Mn Mn, ×1, 11.91, +44.7
Mn Sb Mn Sb Sb Sb Mn Sb Mn Mn Mn Sb, ×1, 11.99, +35.1, left the framework
Mn Mn Mn Mn Sb Sb Mn Sb Sb Sb Sb Mn, ×1, 12.31, +74.3
Mn Sb Mn Sb Mn Sb Sb Sb Mn Mn Mn Sb, ×1, 12.37, +64.8
Mn Sb Sb Mn Sb Sb Mn Mn Sb Sb Mn Mn, ×1, 11.80, +66.3
Sb Sb Sb Mn Mn Mn Mn Sb Mn Sb Mn Sb, ×1, 11.76, +71.8
Mn Sb Mn Mn Sb Mn Mn Sb Sb Sb Mn Sb, ×1, 11.94, +74.5
Mn Sb Sb Mn Mn Mn Mn Mn Sb Sb Sb Sb, ×1, 11.98, +64.5
Mn Sb Sb Mn Mn Sb Sb Mn Sb Sb Mn Mn, ×1, 11.76, +74.1
Mn Sb Mn Mn Mn Sb Mn Sb Sb Sb Sb Mn, ×1, 12.08, +37.0
Mn Sb Sb Mn Mn Mn Mn Sb Sb Mn Sb Sb, ×1, 12.09, +66.5
Mn Mn Sb Sb Sb Mn Mn Sb Sb Mn Mn Sb, ×1, 12.30, +75.0
Mn Sb Sb Mn Mn Sb Sb Sb Sb Mn Mn Mn, ×1, 11.77, +63.1
Mn Sb Sb Mn Sb Sb Mn Sb Sb Mn Mn Mn, ×1, 11.86, +53.8
Sb Sb Sb Mn Mn Sb Sb Mn Mn Mn Sb Mn, ×1, 12.11, +68.7
Mn Sb Mn Mn Sb Sb Sb Mn Sb Mn Sb Mn, ×1, 12.09, +73.9
Mn Sb Sb Mn Mn Sb Mn Sb Mn Sb Mn Sb, ×1, 11.78, +67.0
Sb Mn Mn Mn Mn Sb Mn Sb Sb Sb Mn Sb, ×1, 12.20, +72.7
Mn Sb Sb Sb Mn Mn Mn Sb Sb Mn Mn Sb, ×1, 11.87, +65.0
Sb Sb Sb Sb Mn Mn Mn Mn Mn Sb Mn Sb, ×1, 12.03, +70.1
Mn Mn Sb Mn Mn Sb Mn Sb Sb Sb Sb Mn, ×1, 11.98, +65.7
Mn Sb Sb Sb Mn Sb Mn Sb Mn Mn Mn Sb, ×1, 11.87, +75.1
Mn Sb Sb Mn Mn Mn Mn Sb Sb Sb Mn Sb, ×1, 11.80, +54.0
Mn Mn Sb Sb Mn Sb Mn Sb Sb Sb Mn Mn, ×1, 12.08, +37.0
Mn Mn Sb Mn Sb Sb Mn Mn Sb Sb Sb Mn, ×1, 12.25, +70.0
Mn Mn Sb Mn Sb Mn Sb Mn Sb Sb Mn Sb, ×1, 12.28, +56.2
Mn Sb Sb Sb Mn Sb Mn Mn Sb Sb Mn Mn, ×1, 11.91, +47.3
Sb Sb Sb Sb Mn Mn Mn Sb Sb Mn Mn Mn, ×1, 11.88, +68.0
Mn Mn Sb Mn Mn Sb Sb Mn Sb Sb Sb Mn, ×1, 12.06, +74.5
Mn Sb Mn Mn Sb Sb Mn Sb Sb Sb Mn Mn, ×1, 11.80, +60.2
Sb Sb Sb Mn Mn Sb Mn Sb Mn Sb Mn Mn, ×1, 11.79, +65.5
Mn Sb Sb Mn Mn Sb Mn Mn Sb Sb Sb Mn, ×1, 11.85, +29.5
Mn Mn Mn Sb Sb Mn Mn Sb Sb Sb Mn Sb, ×1, 12.08, +66.3
Sb Mn Sb Sb Mn Mn Mn Sb Mn Sb Mn Sb, ×1, 12.08, +74.4
Sb Sb Sb Mn Mn Mn Mn Sb Sb Mn Sb Mn, ×1, 11.90, +60.9
Mn Sb Mn Mn Sb Sb Sb Sb Mn Mn Mn Sb, ×1, 11.92, +73.3
Mn Sb Mn Mn Mn Mn Mn Sb Sb Sb Sb Sb, ×1, 11.89, +73.1
Mn Sb Mn Mn Sb Sb Mn Sb Sb Mn Sb Mn, ×1, 11.94, +73.8
Sb Sb Sb Mn Mn Mn Mn Sb Sb Sb Mn Mn, ×1, 11.81, +51.0
Mn Sb Mn Sb Mn Sb Sb Sb Sb Mn Mn Mn, ×1, 11.85, +75.3
Mn Sb Mn Sb Sb Sb Mn Sb Sb Mn Mn Mn, ×1, 11.94, +64.3
Sb Sb Sb Sb Mn Sb Mn Sb Mn Mn Mn Mn, ×1, 11.87, +69.3
Sb Sb Sb Sb Mn Sb Mn Mn Mn Sb Mn Mn, ×1, 11.91, +74.2
Mn Mn Sb Mn Mn Sb Sb Sb Sb Sb Mn Mn, ×1, 11.96, +59.2
Sb Sb Mn Sb Mn Mn Mn Sb Mn Sb Mn Sb, ×1, 12.04, +64.5
Mn Mn Sb Mn Sb Sb Mn Sb Sb Sb Mn Mn, ×1, 11.98, +58.0
Mn Sb Sb Mn Mn Sb Mn Sb Sb Sb Mn Mn, ×1, 11.74, +6.2
Mn Mn Sb Sb Mn Mn Mn Sb Sb Sb Mn Sb, ×1, 12.08, +68.8
Mn Sb Sb Mn Mn Sb Mn Sb Sb Mn Sb Mn, ×1, 11.87, +28.9
Sb Sb Sb Mn Mn Mn Mn Mn Sb Sb Sb Mn, ×1, 11.92, +66.3
Mn Mn Sb Sb Sb Sb Mn Sb Sb Mn Mn Mn, ×1, 11.92, +74.0
Mn Sb Sb Sb Mn Sb Mn Sb Sb Mn Mn Mn, ×1, 11.84, +15.3
Mn Sb Sb Mn Sb Mn Mn Sb Sb Sb Mn Mn, ×1, 11.83, +56.0
Mn Sb Sb Mn Sb Sb Mn Sb Mn Mn Sb Mn, ×1, 11.96, +72.3
Mn Sb Sb Mn Mn Mn Sb Sb Sb Sb Mn Mn, ×1, 11.84, +74.9
Mn Sb Sb Sb Sb Sb Mn Sb Mn Mn Mn Mn, ×1, 11.91, +58.3
Mn Sb Sb Sb Mn Sb Sb Sb Mn Mn Mn Mn, ×1, 11.89, +67.8
Sb Mn Mn Mn Mn Sb Sb Sb Sb Mn Sb Mn, ×1, 12.01, +72.6
Mn Sb Sb Sb Mn Mn Sb Sb Sb Mn Mn Mn, ×1, 11.97, +68.0
Mn Sb Sb Sb Sb Mn Mn Sb Sb Mn Mn Mn, ×1, 12.04, +57.4
Mn Sb Sb Sb Mn Mn Mn Sb Mn Sb Mn Sb, ×1, 12.04, +41.1
Mn Sb Sb Mn Sb Mn Mn Sb Sb Mn Sb Mn, ×1, 11.98, +50.1
Sb Mn Mn Sb Mn Mn Mn Sb Sb Sb Mn Sb, ×1, 12.09, +70.8
Mn Sb Sb Mn Mn Sb Sb Sb Mn Sb Mn Mn, ×1, 11.80, +74.3
Sb Sb Mn Mn Mn Sb Mn Sb Sb Sb Mn Mn, ×1, 11.72, +72.5
Mn Sb Sb Mn Sb Sb Mn Sb Mn Sb Mn Mn, ×1, 11.80, +60.1
Mn Sb Sb Mn Mn Mn Sb Sb Sb Mn Sb Mn, ×1, 11.91, +69.9
Mn Sb Sb Mn Mn Sb Mn Sb Sb Mn Mn Sb, ×1, 11.81, +72.8
Mn Sb Sb Mn Mn Mn Sb Mn Sb Sb Sb Mn, ×1, 11.87, +74.3
Mn Sb Sb Mn Mn Sb Mn Mn Sb Sb Mn Sb, ×1, 11.79, +75.0
Mn Sb Sb Mn Sb Mn Mn Mn Sb Sb Sb Mn, ×1, 11.94, +66.3
Sb Mn Sb Mn Mn Sb Mn Sb Sb Sb Mn Mn, ×1, 11.75, +64.2
Mn Sb Mn Sb Sb Mn Mn Sb Mn Sb Mn Sb, ×1, 11.85, +66.9
Mn Mn Mn Mn Sb Sb Sb Sb Sb Mn Mn Sb, ×1, 12.32, +74.4

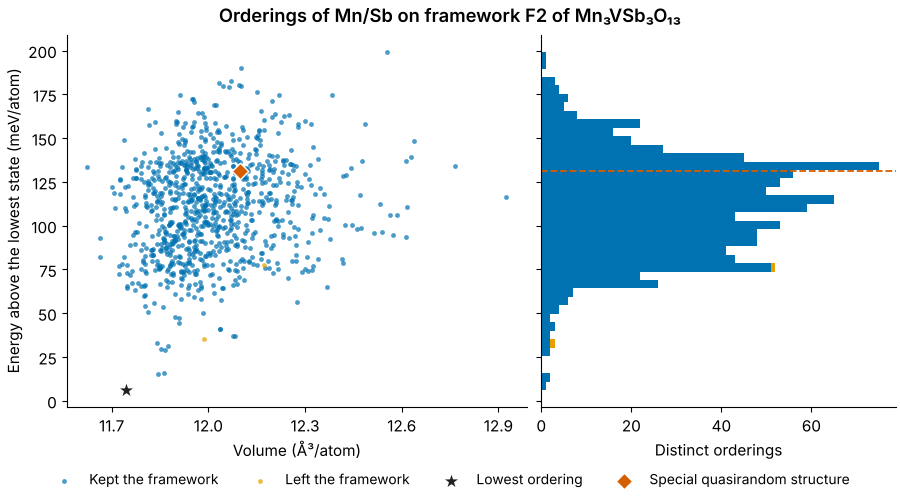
The 924 distinct orderings of Mn/Sb in the 40-atom cell of framework F2 lie from +6.2 to +199.4 meV/atom once relaxed. The special quasirandom structure lies at +131.3. The mean over all arrangements is +110.6. In 2 the atoms left the framework.
